# Growing a film: the amorphous limit and substrates: Al2ZnW3O13, polymorph F2

The nominal charges in Al2ZnW3O13 are Al +3, Zn +2, W +6 and O -2.

Five copies of S1, of 114 atoms each, were melted in the learned potential at 4000 K, which is superheated and no melting point, and held there for 8 ps. Each liquid was relaxed as it stood, and also cooled from 3000 to 800 K at 68.8 K/ps and then relaxed.

To melt it, the crystal was expanded and heated in steps. The slowest element's mean square displacement in each step, as the median of the five, and then in each held liquid over its second half:
```
1200 K  0.62 Å²
1600 K  0.55 Å²
2000 K  1.02 Å²
2500 K  2.53 Å²
3200 K  5.84 Å²
4000 K  7.27 Å²
in the liquids: 9.9 17.7 12.1 11.4 12.2 Å²
```

Energies in meV/atom at 0 K. Strongest Bragg peak (S1 has 0.87; above 0.5 not counted as a glass). Share of the nominal anions bonded to another one.
```
melt  quench   E - E(S1)  V/V(S1)  Bragg peak  paired anions
   1  at once     +115.6     1.25        0.17           0.00
   2  at once     +122.8     1.19        0.16           0.00
   3  at once     +133.3     1.19        0.18           0.00
   4  at once     +136.5     1.24        0.17           0.00
   5  at once     +135.7     1.18        0.17           0.00
   1  cooled       +99.5     1.26        0.17           0.00
   2  cooled      +100.3     1.32        0.12           0.00
   3  cooled       +89.4     1.33        0.11           0.00
   4  cooled      +104.0     1.34        0.10           0.00
   5  cooled       +85.2     1.38        0.14           0.00
at once: 5 glasses, lowest +115.6, mean +128.8, standard deviation 9.2
cooled: 5 glasses, lowest +85.2, mean +95.7, standard deviation 8.0
```

The samples are small and were cooled in picoseconds, so a real amorphous film would lie lower, and the limit is an upper bound. The standard deviation is between melts, and leaves out the error of the potential. Only lattices were compared, with nothing calculated of the interface or of reactions at it. Matches in large cells often arise by chance.

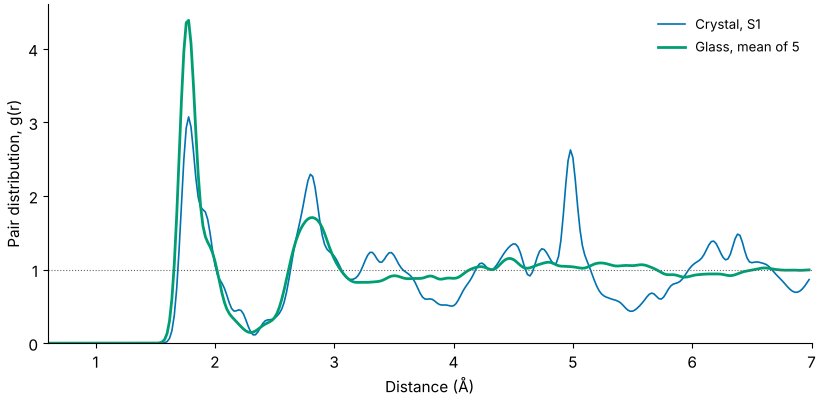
The pair distribution of all atoms in S1 and in the cooled glasses, broadened by 0.05 Å.

Each close polymorph's matches follow. Planes are indexed in the conventional cell on the first line, and a positive strain stretches the film.

```
F2: P1, a b c 7.277 7.387 9.361, angles 81.3 81.3 61.0, from DFT, at this ordering's positions with shared sites taken as one
substrate  face        film plane  cells, film:substrate  area (Å²)  film's strains (%)
Pt         (1 1 1)     (0 0 1)                       1:7       46.8  +1.07 -1.50
MgF2       (1 1 0)     (0 1 1)                       1:4       78.8  +1.75 -1.52
TiO2       (1 1 0)     (0 1 1)                       1:4       76.5  -0.39 -2.28
substrates that match: 3 of 29
```

```
S4: P1, a b c 7.301 7.384 9.587, angles 80.3 80.2 60.8, from DFT
substrate  face        film plane  cells, film:substrate  area (Å²)  film's strains (%)
Pt         (1 1 1)     (0 0 1)                       1:7       46.8  +0.75 -1.38
MgF2       (1 1 0)     (0 1 1)                       1:4       78.8  +0.90 -1.90
substrates that match: 2 of 29
```

```
S12: P1, a b c 7.281 7.367 9.781, angles 104.2 93.2 119.0, from DFT
substrate  face        film plane  cells, film:substrate  area (Å²)  film's strains (%)
Pt         (1 1 1)     (0 0 1)                       1:7       46.8  +1.09 -1.38
substrates that match: 1 of 29
```

```
F1: P1, a b c 4.975 4.982 9.108, angles 89.8 79.1 79.7, from DFT, at this ordering's positions with shared sites taken as one
substrate  face        film plane  cells, film:substrate  area (Å²)  film's strains (%)
LiNbO3     (0 0 0 1)   (1 0 0)                       1:2       45.3  +2.67 -2.73
MgO        (1 1 1)     (1 0 0)                       1:6       45.5  +2.92 -2.50
Au         (1 1 1)     (0 1 -1)                      1:7       51.0  +1.59 +0.33
KTaO3      (1 1 0)     (0 1 0)                       2:4       89.7  +2.84 -2.01
LiF        (0 0 1)     (1 0 1)                      2:12       94.9  +2.43 -1.90
substrates that match: 5 of 29
```

```
S13: P1, a b c 5.110 5.111 8.765, angles 99.4 94.7 94.1, from DFT
substrate  face        film plane  cells, film:substrate  area (Å²)  film's strains (%)
MgO        (1 1 0)     (1 0 -1)                      1:4       49.6  +1.02 -0.07
Cu         (1 1 1)     (1 0 0)                      2:16       87.8  +1.19 -1.78
Al2O3      (1 1 -2 0)  (1 0 1)                       2:3      106.6  +0.13 -0.27
InP        (1 1 0)     (1 0 -1)                      2:4       98.0  +0.44 -0.65
LiF        (0 0 1)     (0 1 -1)                     2:12       94.9  +0.50 -0.98
Au         (1 1 1)     (0 1 -1)                     2:13       94.8  +1.39 -1.99
substrates that match: 6 of 29
```

```
F3: P1, a b c 7.345 7.414 9.670, angles 99.1 99.1 118.3, from DFT, at this ordering's positions with shared sites taken as one
substrates that match: 0 of 29
```

```
S5: P-1, a b c 7.519 7.654 8.782, angles 73.2 68.7 76.8, from DFT
substrate  face        film plane  cells, film:substrate  area (Å²)  film's strains (%)
BaF2       (1 1 1)     (0 0 1)                       2:7      115.2  +2.73 +0.11
Cu         (1 1 1)     (0 0 1)                      2:21      115.3  +2.76 +0.13
ZnO        (0 0 0 1)   (0 1 0)                      2:13      117.5  -1.53 -2.99
substrates that match: 3 of 29
```

```
S19: P1, a b c 7.307 7.369 9.751, angles 97.0 102.2 118.4, from DFT
substrate  face        film plane  cells, film:substrate  area (Å²)  film's strains (%)
Pt         (1 1 1)     (0 0 1)                       1:7       46.8  +1.04 -2.21
substrates that match: 1 of 29
```

```
S202: Pc, a b c 11.954 5.485 9.664, angles 90.0 108.1 90.0, from DFT
substrate  face        film plane  cells, film:substrate  area (Å²)  film's strains (%)
SrTiO3     (1 1 1)     (1 0 0)                       1:2       52.6  +0.47 -1.23
Pt         (1 1 1)     (1 0 0)                       1:8       53.5  +1.29 -0.42
ZnO        (0 0 0 1)   (1 0 0)                       1:6       54.2  +2.02 +0.29
KTaO3      (1 1 1)     (1 0 0)                       1:2       54.9  +2.66 +0.93
SiC        (0 0 0 1)   (0 0 1)                       1:8       65.5  +2.86 -2.94
GaAs       (1 1 0)     (0 0 1)                       1:3       67.7  +2.99 +0.26
substrates that match: 13 of 29, the first 6 shown
```

```
S244: P1, a b c 5.434 9.625 11.952, angles 108.3 93.9 91.1, from DFT
substrate  face        film plane  cells, film:substrate  area (Å²)  film's strains (%)
SrTiO3     (1 1 1)     (0 0 1)                       1:2       52.6  +1.79 -1.16
Pt         (1 1 1)     (0 0 1)                       1:8       53.5  +2.62 -0.35
GaP        (1 1 0)     (0 0 1)                       2:5      104.6  +0.97 -0.94
Si         (1 1 0)     (0 0 1)                       2:5      104.4  +0.88 -1.03
CaF2       (1 1 0)     (0 0 1)                       2:5      103.6  +0.48 -1.42
Cu         (1 1 1)     (0 0 1)                      2:19      104.3  +1.35 -1.58
substrates that match: 10 of 29, the first 6 shown
```

Those substrates' conventional cells, in Å, as relaxed in r²SCAN+rVV10:
```
Pt       Fm-3m     3.929 3.929 3.929
MgF2     P4_2/mnm  4.595 4.595 3.030
TiO2     P4_2/mnm  4.583 4.583 2.951
LiNbO3   R3c       5.115 5.115 13.844
MgO      Fm-3m     4.187 4.187 4.187
Au       Fm-3m     4.103 4.103 4.103
KTaO3    Pm-3m     3.982 3.982 3.982
LiF      Fm-3m     3.977 3.977 3.977
Cu       Fm-3m     3.561 3.561 3.561
Al2O3    R-3c      4.750 4.750 12.962
InP      F-43m     5.887 5.887 5.887
BaF2     Fm-3m     6.166 6.166 6.166
ZnO      P6_3mc    3.231 3.231 5.201
SrTiO3   Pm-3m     3.897 3.897 3.897
SiC      P6_3mc    3.074 3.074 10.063
GaAs     F-43m     5.649 5.649 5.649
GaP      F-43m     5.439 5.439 5.439
Si       Fd-3m     5.434 5.434 5.434
CaF2     Fm-3m     5.413 5.413 5.413
```
